# Ideal strength: SrNb5Pt3, polymorph F1

SrNb5Pt3 is treated as an alloy, with no charges.

## Ideal strength of SrNb5Pt3, polymorph F1

The ideal strength is the highest stress that a perfect crystal bears before it gives way. A real one fails at its flaws far sooner, but the ideal strength sets the limit, and shows which bonds go first and whether shear or tension is the easier way to fail.

The values are for this polymorph's structure F1-1.

The settings and the unstrained structure are those of the elastic constants: VASP with plane waves up to 600 eV and r²SCAN+rVV10, in a cell of 36 atoms with a 7×6×3 k-mesh. In this calculation the cell at rest has no gap, so every cell's levels are filled by linear tetrahedra, whether or not its distortion opens one. There is no spin polarisation or spin–orbit coupling. A load is applied in steps, each to the last one's relaxed cell. One strain is imposed, and the other five and the atoms relax until those stresses match the unstrained cell's, to forces under 10 meV/Å, or 20 after eight points. A relaxation starts from a guess in the open learned potential PET-OMat, where that stays near the start. That guess could break a bond too soon, so where the stress falls by over 3% straight after its highest, the step is done again without it. A load ends once its stress has fallen by about 2% from its highest, or after twelve steps or 1,200 core-hours, or at a step that doesn't settle. So only the first peak is found, which may be a slip or a change of structure rather than a fracture. The shear slides the most widely spaced planes along their shortest repeat, in one sense only. The cell keeps whatever symmetry the load leaves it, so a weaker way of failing that breaks that symmetry, or needs a larger cell, would be missed. The numbers of k-points and of points in the Fourier grids stay as they were, so along a stretch the k-mesh gets finer and the grids coarser.

For each point the listings have VASP's last cycle, its energy in eV and its stress, and then the largest force. The stress is in kbar, in the order xx, yy, zz, xy, yz, zx, and is positive in compression. In the tables it is multiplied by −0.1 and resolved on the load. It is the true stress, and the strain is the engineering one. Normal stresses first have the finite basis's offset taken off, which is 0.778 GPa, with tension positive, times the unstrained volume over the cell's own. The unstrained cell keeps a stress of -0.021 -0.013 -0.005 0.000 0.000 -0.001 GPa, with tension positive and in the order xx, yy, zz, yz, xz, xy. Indices are the conventional cell's, and Cartesian directions refer to the frame that has x along a and y along b. The unstrained cell's last point was:

```
DAV:  14    -0.122524755726E+04   -0.44820E-08   -0.10901E-08 21120   0.263E-04
   1 F= -.12252476E+04 E0= -.12252476E+04  d E =0.000000E+00
  in kB      -7.57123    -7.65405    -7.72718     0.00646    -0.00272    -0.00340
```

### The shear on (0 0 −1) along [−1 0 0]

In Cartesian axes the plane's normal is (0.00, 0.00, -1.00), and the side that it faces slides along (1.00, 0.00, 0.00). Each step adds a strain of 5.3% to the last cell.

Step 1:

```
point 1
DAV:  41    -0.122496731992E+04    0.16459E-05   -0.88213E-06 34340   0.763E-03
   1 F= -.12249673E+04 E0= -.12249673E+04  d E =0.000000E+00
  in kB      -8.41739    -8.53589    -9.26710     0.04687    -0.05008    24.67427
  largest force 160.8 meV/Å
point 2
DAV:  15    -0.122497887858E+04   -0.22413E-06   -0.16765E-05 42890   0.149E-02
   1 F= -.12249789E+04 E0= -.12249789E+04  d E =0.000000E+00
  in kB      -6.18434    -6.56694    -5.91907     0.01205    -0.03232    23.20064
  largest force 65.4 meV/Å
point 3
DAV:  14    -0.122498073426E+04   -0.12887E-05   -0.45875E-06 32600   0.658E-03
   1 F= -.12249807E+04 E0= -.12249807E+04  d E =0.000000E+00
  in kB      -7.34859    -7.30603    -7.33720     0.00763    -0.00647    23.24524
  largest force 9.9 meV/Å
point 4
DAV:  13    -0.122498083541E+04    0.14095E-05   -0.26805E-06 25180   0.932E-03
   1 F= -.12249808E+04 E0= -.12249808E+04  d E =0.000000E+00
  in kB      -7.59727    -7.73189    -7.81549     0.00541    -0.00147    23.25427
  largest force 10.0 meV/Å
```

The last point's cell, positions and forces are:

```
  volume of cell :      672.54
      direct lattice vectors                 reciprocal lattice vectors
     6.416517493 -0.000109490 -0.000208113     0.155847529  0.000000900 -0.007693132
    -0.000084173  6.707489055 -0.000920127     0.000002026  0.149084895 -0.015977919
     0.771341803  1.674684246 15.626044935     0.000002076  0.000008779  0.063994677

 POSITION                                       TOTAL-FORCE (eV/Angst)
 -----------------------------------------------------------------------------------
      5.65068      3.34932     13.89417        -0.000425      0.000031      0.000356
      2.46934      3.34870     13.93054         0.000513      0.000016      0.000565
      5.72599      6.70490     13.95845         0.000924     -0.000038      0.000473
      2.51436      6.69680     13.87640        -0.000640      0.000017      0.000473
      1.21360      1.67609      8.47712        -0.002016      0.000830      0.001087
      5.93377      3.33877     10.11572         0.002331     -0.000191     -0.000179
      1.50796      1.67542      2.13238         0.007335     -0.000395     -0.000866
      6.16351      3.35733      3.68940         0.000662     -0.002064      0.000447
      1.32600      1.67337      5.17834         0.001834     -0.000043      0.001338
      4.33884      1.67674      8.45275        -0.004989     -0.000325      0.001615
      2.72635      3.36632     10.19701         0.003582     -0.000412     -0.000379
      4.65743      1.67334      2.07114        -0.009889      0.000752     -0.000904
      4.38384      1.67403      5.12593        -0.001073      0.000093      0.000711
      2.81544      3.34818      6.87396        -0.000008      0.000754     -0.000501
      1.13495      5.02382      8.37961        -0.001575     -0.000366      0.001865
      5.94062      6.71471     10.09391         0.003454      0.000159     -0.000433
      1.39027      5.02566      1.93322        -0.004729      0.000516     -0.001572
      6.16210      6.69783      3.68794        -0.000148      0.002066      0.000316
      1.21986      5.02857      5.28963        -0.000058      0.000055      0.001550
      4.37722      5.02625      8.40115        -0.003256      0.000137      0.001115
      2.72021      6.68765     10.16609         0.002231      0.000256     -0.000162
      4.69659      5.02795      1.99933         0.002257     -0.000420     -0.003900
      4.59534      5.02861      5.33583         0.001112     -0.000054     -0.000378
      2.81509      6.70782      6.87154        -0.000099     -0.000848     -0.000449
      1.07365      1.66540     11.55071        -0.000801      0.000087     -0.001491
      6.34453      3.22539      0.61599         0.000789     -0.003322      0.000756
      6.01099      3.14492      6.87297         0.000517     -0.000994      0.000609
      4.30875      1.64490     11.53406        -0.001273     -0.000074     -0.000832
      3.08364      3.36473      0.64755         0.000876      0.000023     -0.001114
      2.94767      3.59136      3.70158         0.000697      0.001804      0.001131
      1.04304      5.03296     11.52659        -0.000757     -0.000252     -0.001768
      6.35152      0.12516      0.61847         0.000295      0.003032      0.000857
      6.01184      6.91285      6.87287         0.000573      0.000912      0.000532
      4.34428      5.05601     11.52612        -0.000816      0.000261     -0.000941
      3.07972      6.68902      0.64767         0.001544     -0.000235     -0.001097
      2.94485      6.46405      3.69746         0.001027     -0.001768      0.001165
 -----------------------------------------------------------------------------------
    total drift:                               -0.000001      0.001296      0.003953
```

Step 2:

```
point 1
DAV:  56    -0.122406913396E+04    0.65206E-06   -0.18382E-06 25230   0.550E-03
   1 F= -.12240691E+04 E0= -.12240691E+04  d E =0.000000E+00
  in kB      -4.86954     2.20634    -1.23638     0.24470     0.15121    58.41626
  largest force 337.1 meV/Å
point 2
DAV:  39    -0.122423334982E+04   -0.15776E-05   -0.12899E-05 43130   0.900E-03
   1 F= -.12242333E+04 E0= -.12242333E+04  d E =0.000000E+00
  in kB      -5.67958    -5.03355    -5.77888     0.05968     0.09929    41.53612
  largest force 209.9 meV/Å
point 3
DAV:  21    -0.122424105487E+04    0.22376E-06   -0.10359E-06 26330   0.397E-03
   1 F= -.12242411E+04 E0= -.12242411E+04  d E =0.000000E+00
  in kB      -6.96873    -9.66496    -8.22413     0.05813    -0.04352    38.08646
  largest force 205.6 meV/Å
point 4
DAV:  15    -0.122426447150E+04   -0.54429E-06   -0.84583E-06 37740   0.110E-02
   1 F= -.12242645E+04 E0= -.12242645E+04  d E =0.000000E+00
  in kB      -8.10220    -8.34674    -8.25709    -0.03182     0.00532    38.37519
  largest force 55.7 meV/Å
point 5
DAV:  62    -0.122426448197E+04   -0.11705E-05   -0.23444E-06 23020   0.560E-03
   1 F= -.12242645E+04 E0= -.12242645E+04  d E =0.000000E+00
  in kB      -8.14139    -8.44541    -8.31888    -0.03202     0.00096    38.38484
  largest force 54.9 meV/Å
point 6
DAV:  16    -0.122427244861E+04    0.44826E-06   -0.15800E-05 40840   0.147E-02
   1 F= -.12242724E+04 E0= -.12242724E+04  d E =0.000000E+00
  in kB      -7.28659    -7.32152    -7.79411    -0.04459    -0.00892    35.13058
  largest force 27.3 meV/Å
point 7
DAV:  16    -0.122427636523E+04    0.13568E-06   -0.99148E-06 36280   0.119E-02
   1 F= -.12242764E+04 E0= -.12242764E+04  d E =0.000000E+00
  in kB      -6.82714    -7.01146    -7.44867    -0.00621    -0.00622    31.75493
  largest force 36.8 meV/Å
point 8
DAV:  15    -0.122427792006E+04   -0.76907E-06   -0.14016E-06 25050   0.519E-03
   1 F= -.12242779E+04 E0= -.12242779E+04  d E =0.000000E+00
  in kB      -7.49284    -7.37974    -7.52731     0.04141    -0.00908    30.80838
  largest force 12.9 meV/Å
point 9
DAV:  54    -0.122427792001E+04    0.10736E-05   -0.58325E-06 33200   0.859E-03
   1 F= -.12242779E+04 E0= -.12242779E+04  d E =0.000000E+00
  in kB      -7.56432    -7.47539    -7.64022     0.04329    -0.01190    30.79387
  largest force 13.2 meV/Å
point 10
DAV:  13    -0.122427837097E+04    0.14946E-05   -0.13133E-05 39550   0.141E-02
   1 F= -.12242784E+04 E0= -.12242784E+04  d E =0.000000E+00
  in kB      -7.32083    -7.52983    -7.60650    -0.00472     0.00467    30.26004
  largest force 26.1 meV/Å
point 11
DAV:  11    -0.122427873899E+04   -0.67841E-06   -0.17772E-06 25170   0.618E-03
   1 F= -.12242787E+04 E0= -.12242787E+04  d E =0.000000E+00
  in kB      -7.38344    -7.59789    -7.75919    -0.00652    -0.00231    29.55715
  largest force 14.5 meV/Å
point 12
DAV:  18    -0.122426862721E+04    0.66706E-06   -0.90513E-06 35560   0.123E-02
   1 F= -.12242686E+04 E0= -.12242686E+04  d E =0.000000E+00
  in kB      -8.36026    -7.50005    -8.71548    -0.14074     0.00905    22.92641
  largest force 143.0 meV/Å
point 13
DAV:  43    -0.122427874494E+04    0.16655E-05   -0.56665E-06 30820   0.587E-03
   1 F= -.12242787E+04 E0= -.12242787E+04  d E =0.000000E+00
  in kB      -7.40269    -7.51127    -7.67682    -0.01737     0.00450    29.56200
  largest force 8.4 meV/Å
```

The last point's cell, positions and forces are:

```
  volume of cell :      677.35
      direct lattice vectors                 reciprocal lattice vectors
     6.422054500  0.001176900 -0.000208400     0.155713435 -0.000030319  0.000617717
     0.001321900  6.738502700 -0.002483800    -0.000027711  0.148395058 -0.015917830
    -0.061763000  1.678876300 15.651546700     0.000002069  0.000023549  0.063888931

 POSITION                                       TOTAL-FORCE (eV/Angst)
 -----------------------------------------------------------------------------------
      4.55653      3.35894     13.97798        -0.002365     -0.000350      0.001501
      1.36705      3.35755     14.01401         0.004155     -0.000721     -0.005379
      5.37022      6.73002     13.93603        -0.001824      0.000608     -0.000022
      2.16290      6.72352     13.81574        -0.002827     -0.000654      0.006398
      0.85214      1.70237      8.48673         0.002561     -0.000275     -0.002081
      5.56406      3.35593     10.19984         0.001609      0.001018      0.008162
      1.26057      1.68262      2.20672        -0.003665     -0.000133      0.003508
      5.86863      3.38382      3.71305        -0.003702     -0.004358      0.000177
      0.99910      1.67964      5.21095         0.002341     -0.000439      0.001755
      3.98196      1.70087      8.45385         0.001352     -0.002547     -0.002321
      2.35315      3.37564     10.27727         0.006418      0.001423      0.002608
      4.40789      1.68113      2.11855        -0.006615      0.000046      0.001227
      4.04589      1.68448      5.13490        -0.002104      0.000873      0.000316
      2.46869      3.36751      6.89050         0.003057     -0.000108     -0.003676
      0.76887      5.03135      8.38253         0.001267     -0.001267     -0.000256
      5.56867      6.74487     10.00958         0.005271      0.000749     -0.000582
      1.13895      5.04922      1.87720        -0.000979      0.000694      0.002582
      5.86897      6.71922      3.70602        -0.004574      0.004347     -0.000016
      0.91312      5.05651      5.28530        -0.001966      0.000197     -0.006608
      4.00973      5.03071      8.41305         0.001677      0.002976      0.001286
      2.33803      6.72016     10.10473         0.003199      0.001030      0.002526
      4.43250      5.04894      1.97368        -0.003592      0.000486      0.001597
      4.28797      5.05369      5.35306        -0.004358     -0.000977     -0.005812
      2.47220      6.73786      6.87079         0.003157      0.000115     -0.003294
      0.66840      1.58305     11.54350         0.002238     -0.001836      0.001003
      6.12103      3.18344      0.66173        -0.003441     -0.000172     -0.005077
      5.66157      3.16145      6.87703         0.003201     -0.003618     -0.001615
      3.93967      1.56187     11.51527         0.002805      0.001342      0.002680
      2.83766      3.31481      0.67241        -0.001352      0.000926     -0.000199
      2.65081      3.61931      3.70790        -0.000665      0.001910     -0.000998
      0.65167      5.13966     11.51449         0.001822      0.001189      0.002168
      6.12126      0.17982      0.66324        -0.004398     -0.000058     -0.005592
      5.66385      6.94376      6.87460         0.002749      0.003420      0.000597
      3.96591      5.16382     11.50792         0.001831     -0.003157      0.004829
      2.83463      6.78347      0.67561        -0.001656     -0.000917      0.000517
      2.65301      6.48327      3.69763        -0.000629     -0.001764     -0.001912
 -----------------------------------------------------------------------------------
    total drift:                               -0.006123     -0.000442     -0.003217
```

Step 3:

```
point 1
DAV:  53    -0.122322630021E+04    0.12402E-05   -0.45566E-06 30570   0.832E-03
   1 F= -.12232263E+04 E0= -.12232263E+04  d E =0.000000E+00
  in kB      -4.00308     4.06950    -0.14475     0.02627    -0.00711    64.09821
  largest force 369.5 meV/Å
point 2
DAV:  20    -0.122351319285E+04    0.37007E-06   -0.12779E-06 27450   0.398E-03
   1 F= -.12235132E+04 E0= -.12235132E+04  d E =0.000000E+00
  in kB      -5.58250    -5.14253    -6.75672    -0.00357    -0.04068    46.89585
  largest force 196.4 meV/Å
point 3
DAV:  21    -0.122369321595E+04   -0.35745E-06   -0.10487E-06 24360   0.392E-03
   1 F= -.12236932E+04 E0= -.12236932E+04  d E =0.000000E+00
  in kB      -7.65117    -9.42759    -9.72166     0.02890     0.00054    36.16209
  largest force 206.8 meV/Å
point 4
DAV:  24    -0.122389937645E+04    0.13654E-06   -0.90653E-06 38460   0.103E-02
   1 F= -.12238994E+04 E0= -.12238994E+04  d E =0.000000E+00
  in kB     -10.27577   -12.46023   -11.44251     0.04090     0.01130    25.05989
  largest force 224.3 meV/Å
point 5
DAV:  26    -0.122411420491E+04   -0.36875E-06   -0.18448E-06 24910   0.624E-03
   1 F= -.12241142E+04 E0= -.12241142E+04  d E =0.000000E+00
  in kB     -11.65032   -13.45847   -11.23256     0.05379     0.03657    15.07100
  largest force 216.2 meV/Å
point 6
DAV:  27    -0.122433089773E+04   -0.87930E-06   -0.13375E-06 23080   0.479E-03
   1 F= -.12243309E+04 E0= -.12243309E+04  d E =0.000000E+00
  in kB     -11.40476   -11.87142    -9.11518    -0.02724     0.03780     6.93408
  largest force 186.2 meV/Å
point 7
DAV:  26    -0.122454697666E+04   -0.31709E-06   -0.17671E-06 24960   0.485E-03
   1 F= -.12245470E+04 E0= -.12245470E+04  d E =0.000000E+00
  in kB      -8.39255    -8.38022    -7.36861    -0.04651     0.01814    -0.79760
  largest force 177.8 meV/Å
point 8
DAV:  35    -0.122454700419E+04   -0.44983E-06   -0.16851E-05 41050   0.123E-02
   1 F= -.12245470E+04 E0= -.12245470E+04  d E =0.000000E+00
  in kB      -8.31690    -8.20685    -7.25070    -0.04856     0.02398    -0.77208
  largest force 178.7 meV/Å
point 9
DAV:  27    -0.122475189219E+04    0.12380E-05   -0.22599E-06 24200   0.638E-03
   1 F= -.12247519E+04 E0= -.12247519E+04  d E =0.000000E+00
  in kB      -7.53137    -8.39053    -6.87954    -0.05336     0.04072    -8.31945
  largest force 139.6 meV/Å
point 10
DAV:  43    -0.122475189154E+04   -0.93425E-06   -0.27267E-06 26380   0.631E-03
   1 F= -.12247519E+04 E0= -.12247519E+04  d E =0.000000E+00
  in kB      -7.58986    -8.43522    -6.95936    -0.05310     0.04134    -8.31562
  largest force 139.7 meV/Å
point 11
DAV:  38    -0.122493197502E+04    0.98564E-06   -0.16114E-06 24780   0.530E-03
   1 F= -.12249320E+04 E0= -.12249320E+04  d E =0.000000E+00
  in kB      -7.11055    -7.77221    -6.72810     0.08143    -0.06109   -14.85818
  largest force 107.6 meV/Å
point 12
DAV:  28    -0.122503987032E+04    0.14695E-05   -0.50289E-06 32270   0.728E-03
   1 F= -.12250399E+04 E0= -.12250399E+04  d E =0.000000E+00
  in kB      -5.67520    -5.59337    -6.62464     0.01074    -0.01830   -19.27801
  largest force 60.1 meV/Å
point 13
DAV:  19    -0.122505156382E+04    0.15894E-06   -0.21522E-06 26620   0.529E-03
   1 F= -.12250516E+04 E0= -.12250516E+04  d E =0.000000E+00
  in kB      -8.14203    -7.47646    -7.80009     0.02472     0.09728   -20.40366
  largest force 30.9 meV/Å
point 14
DAV:  14    -0.122505232175E+04   -0.13653E-05   -0.44619E-06 30640   0.704E-03
   1 F= -.12250523E+04 E0= -.12250523E+04  d E =0.000000E+00
  in kB      -7.84981    -7.78544    -8.15166    -0.04873    -0.03661   -20.07060
  largest force 37.5 meV/Å
point 15
DAV:  14    -0.122505340480E+04    0.78144E-08   -0.61712E-06 32440   0.893E-03
   1 F= -.12250534E+04 E0= -.12250534E+04  d E =0.000000E+00
  in kB      -7.52527    -7.75376    -7.87028     0.03225     0.01703   -19.81934
  largest force 15.6 meV/Å
```

The last point's cell, positions and forces are:

```
  volume of cell :      672.19
      direct lattice vectors                 reciprocal lattice vectors
     6.416815207  0.000363889 -0.000207682     0.155840838 -0.000013451  0.008937448
     0.000618818  6.703911024 -0.000700556    -0.000008976  0.149164988 -0.015986346
    -0.895988917  1.674590965 15.625733649     0.000002071  0.000006687  0.063996397

 POSITION                                       TOTAL-FORCE (eV/Angst)
 -----------------------------------------------------------------------------------
      2.57648      3.34635     13.92767        -0.003613      0.002304     -0.006435
     -0.60419      3.34975     13.89905        -0.001841      0.000707     -0.000258
     -0.67520      6.70268     13.94925         0.006782     -0.000977      0.004150
      2.53743      6.69412     13.88379         0.000498     -0.002146     -0.002584
      0.75542      1.67645      8.45478        -0.005361     -0.001060     -0.002751
      5.56754      3.33776     10.11726         0.005504      0.002674     -0.003923
      0.47913      1.67549      2.07641         0.001469     -0.006261     -0.002689
      5.37207      3.35616      3.68821         0.002669     -0.003790      0.000096
      0.72099      1.67362      5.13017         0.004552     -0.004307      0.000453
      3.88036      1.67580      8.47562        -0.007582     -0.002893     -0.001158
      2.35856      3.36577     10.19565         0.002448     -0.001273     -0.003067
      3.63155      1.67241      2.12740         0.002154      0.015469      0.000207
      3.77910      1.67254      5.17455         0.002880     -0.001836      0.003080
      2.28450      3.34683      6.87306        -0.003555     -0.000926      0.001641
      0.71416      5.02402      8.39976        -0.004760      0.000100     -0.001435
      5.56270      6.71242     10.09572         0.000506     -0.002144     -0.001094
      0.43677      5.02257      1.99391        -0.005129      0.009280      0.005883
      5.37469      6.69463      3.68729        -0.002877      0.004750      0.002206
      0.51709      5.02586      5.33136         0.001142      0.003237      0.000698
      3.95697      5.02176      8.38140        -0.005011      0.002707     -0.001560
      2.36373      6.68438     10.16764         0.002637      0.001338      0.000724
      3.74166      5.02598      1.93897         0.001481     -0.010846      0.001667
      3.89348      5.02676      5.29210         0.005443      0.000298     -0.003889
      2.28511      6.70452      6.87090        -0.002443      0.002135      0.001268
      0.77232      1.64835     11.53697         0.004944      0.001721      0.000789
      5.21418      3.22969      0.61292         0.005191      0.000181      0.002575
      5.50330      3.14417      6.87346        -0.001080      0.001149      0.004039
      4.00328      1.66409     11.54995         0.005679      0.000322      0.003995
      2.05880      3.36070      0.64674        -0.013137      0.004544     -0.000431
      2.17181      3.58997      3.70104        -0.002222      0.002058     -0.002354
      0.73606      5.05077     11.52828         0.005483     -0.001915      0.001107
      5.21625      0.12139      0.61717        -0.010310     -0.009425     -0.003058
      5.50340      6.90932      6.87414        -0.001526     -0.000227      0.001587
      4.03622      5.03213     11.52728         0.005392     -0.000052      0.001021
      2.05559      6.68773      0.64658         0.001387     -0.002914     -0.004770
      2.17237      6.46078      3.69629         0.002206     -0.001981      0.004271
 -----------------------------------------------------------------------------------
    total drift:                                0.009182      0.000908      0.004962
```

The table follows the longest of each kind of bond that the unstrained crystal has, which are the contacts within 1.2 times an atom's nearest distance and under 1 Å longer than the sum of the covalent radii. Together, the steps are:

| strain (%) | stress (GPa) | energy (meV/atom) | volume (Å³/atom) | space group | longest Nb–Nb (Å) | longest Nb–Pt (Å) | longest Pt–Pt (Å) | longest Pt–Sr (Å) | longest Sr–Sr (Å) |
| --- | --- | --- | --- | --- | --- | --- | --- | --- | --- |
| 0.00 | 0.000 | 0.00 | 18.643 | P1 | 3.339 | 3.231 | 3.224 | 3.239 | 3.352 |
| 5.33 | 2.325 | 7.41 | 18.682 | P1 | 3.348 | 3.228 | 3.275 | 3.299 | 3.360 |
| 10.67 | 2.956 | 26.91 | 18.815 | P1 | 3.389 | 3.237 | 3.291 | 3.247 | 3.470 |
| 16.00 | -1.982 | 5.39 | 18.672 | P1 | 3.346 | 3.228 | 3.264 | 3.287 | 4.614 |

In the relaxed steps the other five stresses stay within 0.016 GPa of the unstrained cell's. The first step's rise in stress over its strain is 43.6 GPa, where the elastic tensor, calculated separately, gives 45.4 for a very small one. The work of a step is the mean of stress times volume at its two ends, times its logarithmic strain, summed over the components. Up to step 2 that comes to 23.7 meV per atom, against a rise in energy of 26.9.

The highest stress is 2.96 GPa, at step 2, so the peak lies at a strain between 5.3 and 16.0%. If the curve bends downwards, no step rises by more than the one before it, so the peak is at most 2 × 2.325 − 0.000 = 4.65 GPa. The strength is then 2.96 to 4.65 GPa. At step 3 the bond that has stretched most in proportion, which need not be the longest, is Sr–Sr, from 3.35 Å at rest to 4.61. By the last relaxed step a new bond has formed, Sr–Sr, from 4.62 Å at rest to 3.35, so the structure is rearranging and not only stretching. A contact that was no bond at rest counts as a new one once it comes from beyond 1.25 to within 1.15 times its atom's nearest distance at rest, or from beyond 1.5 to within 1.2, if it is then under 1 Å longer than the sum of the covalent radii.

### All the loads

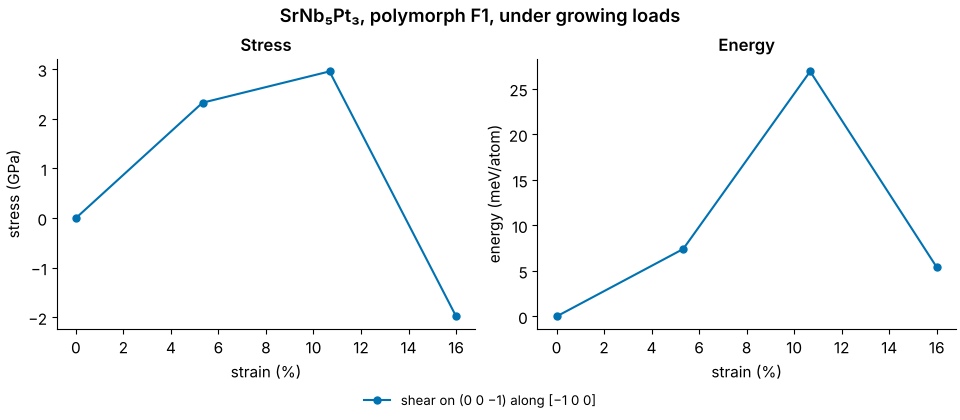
The stress (left) and the energy (right) of polymorph F1 along each load, with the other strains and the atoms relaxed at every step. A curve's peak, which lies near its highest point, is its ideal strength.

The first step of 1 further load did not finish. These strengths are for a perfect crystal at 0 K, with its symmetry kept, and along these loads alone. The weakest direction may be another, and vibrations and flaws would lower them all. Their ranges come from the steps' size alone, and leave out the k-mesh and the functional's error.
